# Adsorption of small molecules: K3CrB2O6, polymorph S2

The nominal charges in K3CrB2O6 are K +1, Cr +3, B +3 and O -2.

## Set-up

The slabs are cut from polymorph S2, as DFT relaxed it. Its indices are those of the surface energies.

The adsorption energy is E = E_both − E_slab − E_molecule, which is negative where the molecule binds. It bears on how the crystal takes to air, and on its use as a sensor or a catalyst.

The face is (1 −1 0), on its best cut. It is the upper side of the (110) slab, whose other side differs and isn't searched. It is in a slab of 72 atoms whose surface cell is 6.81 by 9.21 Å at 81.9°, with one molecule in it. The sites are searched in PET-MAD, an open machine-learned potential trained on r²SCAN, with the D3 dispersion correction added. D3 alone treats Cr as Cu. In each try the molecule is turned at random, lowered at a random place until it touches, and relaxed together with 10 of the slab's atoms. Those over 4 Å under the top are held. So are the magnetic atoms and their nearest neighbours, out to 1.15 times each one's shortest distance, where PET-OMat had relaxed them, since PET-MAD has no spin. Any binding to them is therefore unsure, in either direction. Water is also started split, as OH and H. A molecule counts as split if its own bonds have changed. After each try the molecule is taken away and the face relaxed again. If that lies over 0.05 eV under the clean face, the molecule has also set off a change of the face, and E_slab is the changed face's energy. A try doesn't count if it gains over 6 eV, if it only swaps an H with the slab, or if the molecule or a piece of it ends over 4.5 Å from the slab.

## The search

PET-MAD returned −521.9752 eV for the clean slab, and the following for the molecules alone.

| Molecule | Energy (eV) | Bonds (Å) |
| --- | --- | --- |
| H₂O | −15.3019 | O–H 0.96, O–H 0.96 |
| CO₂ | −24.7570 | C–O 1.16, C–O 1.16 |
| CO | −16.0395 | O–C 1.13 |
| NH₃ | −20.7768 | N–H 1.01, N–H 1.01, N–H 1.01 |

### H₂O

The contacts are the shortest distance from each of the molecule's elements to the slab, and name the molecule's atom first. The height is its mean above the face's outermost atom.

| Started | Ended | Energy (eV) | E_slab (eV) | Adsorption energy (eV) | Its bonds (Å) | Closest contacts (Å) | Height (Å) | Face's largest move (Å) | Counts |
| --- | --- | --- | --- | --- | --- | --- | --- | --- | --- |
| whole | whole | −538.4549 | −521.9752 | −1.178 | O–H 0.96, O–H 1.04 | H–O 1.48, O–O 2.52 | 1.38 | 0.32 | yes |
| whole | whole | −538.4547 | −521.9752 | −1.178 | O–H 0.96, O–H 1.05 | H–O 1.45, O–O 2.50 | 1.44 | 0.30 | yes |
| whole | whole | −538.4542 | −521.9752 | −1.177 | O–H 0.96, O–H 1.05 | H–O 1.45, O–O 2.49 | 1.42 | 0.28 | yes |
| whole | whole | −538.3520 | −521.9752 | −1.075 | O–H 0.96, O–H 1.04 | H–O 1.48, O–O 2.49 | 1.96 | 0.25 | yes |
| whole | whole | −538.3519 | −521.9752 | −1.075 | O–H 0.96, O–H 1.04 | H–O 1.49, O–O 2.49 | 1.97 | 0.25 | yes |
| split | whole | −538.3515 | −521.9752 | −1.074 | O–H 0.96, O–H 1.04 | H–O 1.48, O–O 2.49 | 1.96 | 0.24 | yes |
| split | whole | −538.3514 | −521.9752 | −1.074 | O–H 0.96, O–H 1.04 | H–O 1.49, O–O 2.50 | 1.98 | 0.23 | yes |
| split | whole | −538.3506 | −521.9752 | −1.073 | O–H 0.96, O–H 1.04 | H–O 1.48, O–O 2.50 | 1.96 | 0.26 | yes |
| whole | whole | −538.3491 | −521.9752 | −1.072 | O–H 0.96, O–H 1.04 | H–O 1.48, O–O 2.49 | 1.98 | 0.26 | yes |
| whole | whole | −538.3113 | −521.9752 | −1.034 | O–H 0.96, O–H 1.01 | H–O 1.64, O–O 2.63 | 1.39 | 0.34 | yes |
| whole | whole | −538.2720 | −521.9752 | −0.995 | O–H 0.96, O–H 1.02 | H–O 1.53, O–O 2.53 | 1.73 | 0.29 | yes |
| whole | whole | −538.2717 | −521.9752 | −0.995 | O–H 0.96, O–H 1.02 | H–O 1.52, O–O 2.52 | 1.73 | 0.30 | yes |
| whole | whole | −538.2717 | −521.9752 | −0.995 | O–H 0.96, O–H 1.02 | H–O 1.52, O–O 2.52 | 1.72 | 0.29 | yes |
| split | whole | −538.2716 | −521.9752 | −0.994 | O–H 0.96, O–H 1.02 | H–O 1.53, O–O 2.53 | 1.75 | 0.29 | yes |
| whole | whole | −538.2710 | −521.9752 | −0.994 | O–H 0.96, O–H 1.02 | H–O 1.53, O–O 2.52 | 1.75 | 0.29 | yes |
| split | whole | −538.2695 | −521.9752 | −0.992 | O–H 0.96, O–H 1.02 | H–O 1.53, O–O 2.52 | 1.76 | 0.27 | yes |
| split | whole | −538.1686 | −521.9752 | −0.892 | O–H 0.96, O–H 1.01 | H–O 1.59, O–O 2.60 | 0.94 | 0.23 | yes |
| split | whole | −538.1676 | −521.9752 | −0.890 | O–H 0.96, O–H 1.01 | H–O 1.59, O–O 2.60 | 0.94 | 0.25 | yes |
| whole | whole | −538.1473 | −521.9752 | −0.870 | O–H 0.96, O–H 1.01 | H–O 1.53, O–O 2.54 | 1.16 | 0.19 | yes |
| whole | whole | −537.9012 | −521.9752 | −0.624 | O–H 0.97, O–H 0.98 | H–O 2.10, O–B 2.77 | 1.45 | 0.13 | yes |
| split | whole | −537.7561 | −521.9752 | −0.479 | O–H 0.96, O–H 0.96 | O–K 2.88, H–K 3.14 | 2.01 | 0.21 | yes |
| whole | whole | −537.6777 | −521.9752 | −0.401 | O–H 0.96, O–H 0.96 | O–K 2.83, H–K 3.43 | 2.59 | 0.16 | yes |
| split | split | −537.4625 | −521.9752 | −0.185 | O–H 0.96 | H–O 0.96, O–K 2.55 | 1.15 | 1.48 | yes |
| split | split | −534.8975 | −521.9752 | 2.380 | O–H 0.97 | O–B 1.48, H–B 1.96 | 1.06 | 0.47 | yes |
| split | split | −534.5794 | −521.9752 | 2.698 | O–H 0.96 | O–B 1.48, H–B 2.01 | 1.34 | 0.53 | yes |
| split | split | −534.4121 | −521.9752 | 2.865 | O–H 0.97 | O–K 2.47, H–K 2.53 | 1.10 | 0.85 | yes, though still falling |
| split | split | −533.9301 | −521.9752 | 3.347 | O–H 1.01 | O–K 2.43, H–K 2.58 | 1.76 | 0.57 | yes, though still falling |
| split | split | −533.0431 | −521.9752 | 4.234 | O–H 1.07 | H–O 1.76, O–K 2.72 | 1.67 | 0.40 | yes, though still falling |

### CO₂

| Started | Ended | Energy (eV) | E_slab (eV) | Adsorption energy (eV) | Its bonds (Å) | Closest contacts (Å) | Height (Å) | Face's largest move (Å) | Counts |
| --- | --- | --- | --- | --- | --- | --- | --- | --- | --- |
| whole | whole | −547.4280 | −521.9752 | −0.696 | C–O 1.16, C–O 1.16 | O–K 2.85, C–O 3.19 | 2.12 | 0.25 | yes |
| whole | whole | −547.3605 | −521.9752 | −0.628 | C–O 1.16, C–O 1.17 | O–K 2.96, C–O 3.17 | 2.78 | 0.05 | yes |
| whole | whole | −547.3604 | −521.9752 | −0.628 | C–O 1.16, C–O 1.17 | O–K 2.88, C–B 3.44 | 2.75 | 0.13 | yes |
| whole | whole | −547.3595 | −521.9752 | −0.627 | C–O 1.16, C–O 1.16 | O–K 2.87, C–O 3.25 | 2.78 | 0.14 | yes |
| whole | whole | −547.3571 | −521.9752 | −0.625 | C–O 1.16, C–O 1.17 | O–K 2.95, C–B 3.39 | 2.74 | 0.16 | yes |
| whole | whole | −547.3563 | −521.9752 | −0.624 | C–O 1.16, C–O 1.17 | O–K 2.97, C–O 2.98 | 2.59 | 0.10 | yes |
| whole | whole | −547.3425 | −521.9752 | −0.610 | C–O 1.16, C–O 1.17 | O–K 2.81, C–O 2.92 | 2.84 | 0.13 | yes, though still falling |
| whole | whole | −547.3167 | −521.9752 | −0.584 | C–O 1.16, C–O 1.16 | O–K 2.99, C–K 3.35 | 2.74 | 0.06 | yes, though still falling |
| whole | whole | −547.3094 | −521.9752 | −0.577 | C–O 1.16, C–O 1.16 | O–K 2.89, C–K 3.59 | 2.90 | 0.18 | yes |
| whole | whole | −547.3086 | −521.9752 | −0.576 | C–O 1.16, C–O 1.16 | O–K 2.88, C–K 3.54 | 2.87 | 0.22 | yes |
| whole | whole | −547.2871 | −521.9752 | −0.555 | C–O 1.16, C–O 1.17 | O–K 3.21, C–K 3.75 | 3.13 | 0.12 | yes |
| whole | whole | −547.2633 | −521.9752 | −0.531 | C–O 1.16, C–O 1.17 | O–K 3.09, C–O 3.87 | 3.22 | 0.04 | yes |
| whole | whole | −547.2078 | −521.9752 | −0.476 | C–O 1.16, C–O 1.17 | O–K 3.24, C–K 4.27 | 3.86 | 0.09 | yes |
| whole | whole | −547.1819 | −521.9752 | −0.450 | C–O 1.16, C–O 1.17 | O–K 3.15, C–K 3.57 | 3.36 | 0.11 | yes |

### CO

| Started | Ended | Energy (eV) | E_slab (eV) | Adsorption energy (eV) | Its bonds (Å) | Closest contacts (Å) | Height (Å) | Face's largest move (Å) | Counts |
| --- | --- | --- | --- | --- | --- | --- | --- | --- | --- |
| whole | whole | −538.3222 | −521.9752 | −0.308 | O–C 1.13 | C–O 2.93, O–O 3.30 | 2.88 | 0.08 | yes |
| whole | whole | −538.3180 | −521.9752 | −0.303 | O–C 1.13 | C–K 3.05, O–O 3.61 | 2.87 | 0.11 | yes |
| whole | whole | −538.3147 | −521.9752 | −0.300 | O–C 1.13 | C–O 2.90, O–K 3.08 | 1.90 | 0.11 | yes |
| whole | whole | −538.3084 | −521.9752 | −0.294 | O–C 1.13 | C–O 2.99, O–K 3.14 | 2.02 | 0.13 | yes |
| whole | whole | −538.3055 | −521.9752 | −0.291 | O–C 1.13 | C–O 2.96, O–O 3.55 | 2.96 | 0.15 | yes |
| whole | whole | −538.2888 | −521.9752 | −0.274 | O–C 1.13 | C–K 3.74, O–O 4.19 | 3.28 | 0.10 | yes |
| whole | whole | −538.2831 | −521.9752 | −0.268 | O–C 1.13 | C–O 3.04, O–O 3.58 | 2.69 | 0.08 | yes |
| whole | whole | −538.2735 | −521.9752 | −0.259 | O–C 1.13 | C–K 3.11, O–K 3.56 | 2.69 | 0.18 | yes |
| whole | whole | −538.2590 | −521.9752 | −0.244 | O–C 1.13 | C–K 3.09, O–K 3.44 | 2.56 | 0.18 | yes |
| whole | whole | −538.2584 | −521.9752 | −0.244 | O–C 1.13 | O–K 3.23, C–B 3.51 | 2.66 | 0.12 | yes |
| whole | whole | −538.2511 | −521.9752 | −0.236 | O–C 1.13 | C–K 3.02, O–K 3.31 | 2.73 | 0.08 | yes |
| whole | whole | −538.2271 | −521.9752 | −0.212 | O–C 1.13 | C–O 3.08, O–O 3.49 | 2.85 | 0.04 | yes |
| whole | whole | −538.1820 | −521.9752 | −0.167 | O–C 1.13 | C–K 3.57, O–K 3.69 | 3.33 | 0.06 | yes |
| whole | whole | −538.1168 | −521.9752 | −0.102 | O–C 1.14 | C–K 3.37, O–K 3.73 | 2.84 | 0.16 | yes |

### NH₃

| Started | Ended | Energy (eV) | E_slab (eV) | Adsorption energy (eV) | Its bonds (Å) | Closest contacts (Å) | Height (Å) | Face's largest move (Å) | Counts |
| --- | --- | --- | --- | --- | --- | --- | --- | --- | --- |
| whole | whole | −543.4673 | −521.9752 | −0.715 | N–H 1.01, N–H 1.02, N–H 1.04 | H–O 1.85, N–O 2.88 | 1.96 | 0.26 | yes |
| whole | whole | −543.4405 | −521.9752 | −0.688 | N–H 1.01, N–H 1.01, N–H 1.04 | H–O 1.82, N–K 2.83 | 1.94 | 0.19 | yes |
| whole | whole | −543.4384 | −521.9752 | −0.686 | N–H 1.01, N–H 1.02, N–H 1.03 | H–O 1.89, N–O 2.91 | 1.71 | 0.21 | yes |
| whole | whole | −543.4364 | −521.9752 | −0.684 | N–H 1.01, N–H 1.02, N–H 1.03 | H–O 1.90, N–K 2.90 | 1.72 | 0.22 | yes |
| whole | whole | −543.4332 | −521.9752 | −0.681 | N–H 1.01, N–H 1.01, N–H 1.04 | H–O 1.86, N–K 2.83 | 1.89 | 0.07 | yes |
| whole | whole | −543.4035 | −521.9752 | −0.652 | N–H 1.01, N–H 1.01, N–H 1.03 | H–O 1.88, N–O 2.84 | 2.48 | 0.24 | yes |
| whole | whole | −543.3992 | −521.9752 | −0.647 | N–H 1.01, N–H 1.01, N–H 1.03 | H–O 1.89, N–O 2.85 | 2.53 | 0.26 | yes |
| whole | whole | −543.3983 | −521.9752 | −0.646 | N–H 1.01, N–H 1.01, N–H 1.03 | H–O 1.88, N–O 2.83 | 2.48 | 0.24 | yes |
| whole | whole | −543.3513 | −521.9752 | −0.599 | N–H 1.01, N–H 1.02, N–H 1.02 | H–O 2.39, N–K 2.84 | 1.97 | 0.09 | yes |
| whole | whole | −543.3377 | −521.9752 | −0.586 | N–H 1.01, N–H 1.01, N–H 1.03 | H–O 2.01, N–O 2.92 | 2.29 | 0.11 | yes |
| whole | whole | −543.3355 | −521.9752 | −0.583 | N–H 1.01, N–H 1.01, N–H 1.03 | H–O 1.95, N–O 2.90 | 2.26 | 0.10 | yes |
| whole | whole | −543.2871 | −521.9752 | −0.535 | N–H 1.01, N–H 1.01, N–H 1.03 | H–O 1.83, N–O 2.85 | 1.41 | 0.24 | yes |
| whole | whole | −543.2657 | −521.9752 | −0.514 | N–H 1.01, N–H 1.01, N–H 1.01 | H–O 2.90, N–K 2.90 | 2.43 | 0.16 | yes |
| whole | whole | −543.1384 | −521.9752 | −0.386 | N–H 1.01, N–H 1.01, N–H 1.01 | N–K 3.01, H–K 3.33 | 2.80 | 0.15 | yes |

For the most strongly bound try, H₂O, E = −538.4549 − (−521.9752) − (−15.3019) = −1.178 eV. The whole search took 7 minutes on a machine with 60 CPU cores.

## Result

| Molecule | PET-MAD (eV) | Closest contacts (Å) |
| --- | --- | --- |
| H₂O | −1.18 | H–O 1.48, O–O 2.52 |
| NH₃ | −0.72 | H–O 1.85, N–O 2.88 |
| CO₂ | −0.70 | O–K 2.85, C–O 3.19 |
| CO | −0.31 | C–O 2.93, O–O 3.30 |
| H₂O, split | −0.19 | H–O 0.96, O–K 2.55 |

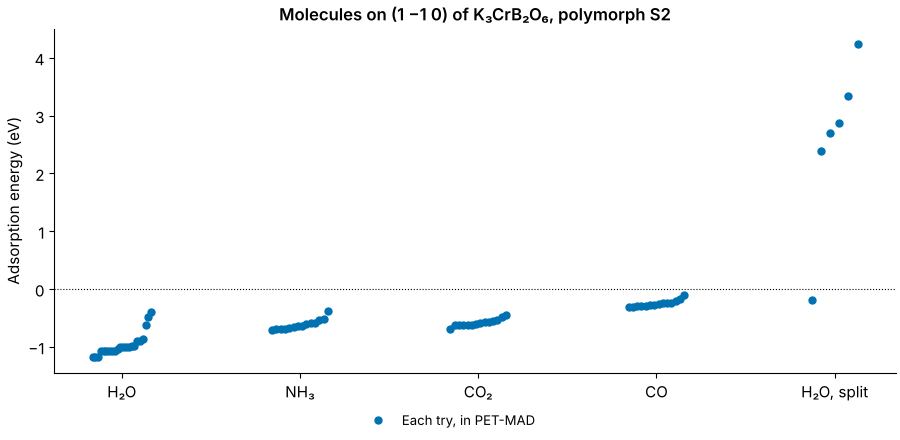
The adsorption energy at the end of each try that counts. Below zero the molecule is bound.

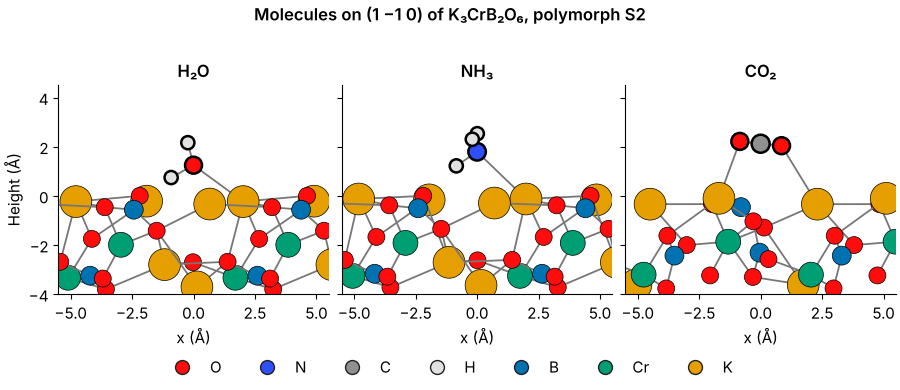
The geometries of the most strongly bound molecules in PET-MAD, seen along y, with a slice of the slab 7.2 Å deep. The molecule's atoms have heavy outlines and are drawn in front, and heights are from the face's outermost atom, which can lie outside the slice.

## Limits

These are static energies at 0 K for one molecule in each cell, with no zero-point energy or entropy. No barrier to splitting was calculated, and a search from random starts can miss the lowest site. Molecules with a spin, such as O₂, were left out, as PET-MAD has none. CO₂ was only started straight, and its lowest try stayed nearly so. Bent and bonded to the face, it might bind far more strongly. Under H₂O, split, an atom of the face moves 1.5 Å. No try has a value in DFT, so these have no error bar.

## Warnings and later runs

These are from the report's output for this calculation, and apply here too.

PET-MAD usually overbinds CO₂. On other faces, DFT bound it more weakly in 95% of 257 checks, by a median of 0.15 eV, or 28%.
